# Infrared spectrum and reflectivity: AgB3PbF12, polymorph S1

The nominal charges in AgB3PbF12 are Ag +1, B +3, Pb +2 and F -1.

## The lines

A vibration absorbs infrared light if it moves charge. Its dipole p is the sum over the atoms of the Born charge times the mass-weighted eigenvector over the root of the mass. The modes are from r²SCAN+rVV10 and the Born charges from r²SCAN, both in our DFT code. A line's strength, averaged over directions, is 974.88 |p|² in km/mol of cells, with p in e/√amu. For the strongest, at 1041 cm⁻¹ (A), that is 974.88 × 3.57259 = 3482.8 km/mol, or 1741.4 for each of the cell's 2 formula units.

| cm⁻¹ | µm | Symmetry | Strength (km/mol per formula unit) | Share of all (%) | Share along x, y, z (%) | Kinetic energy and motion |
| --- | --- | --- | --- | --- | --- | --- |
| 16.1 | 621.7 | A (∥ b) | 0.0018 | 0.0 | 0 100 0 | Ag 57%, F 41% |
| 33.0 | 302.7 | B (⊥ b) | 0.479 | 0.0 | 9 0 91 | F 57%, Ag 39% |
| 43.1 | 231.9 | A (∥ b) | 0.125 | 0.0 | 0 100 0 | F 46%, Ag 40% |
| 45.3 | 220.5 | B (⊥ b) | 2.39 | 0.0 | 39 0 61 | Pb 68%, F 27% |
| 50.4 | 198.6 | A (∥ b) | 0.850 | 0.0 | 0 100 0 | F 42%, Ag 32%, Pb 24% |
| 52.9 | 189.1 | B (⊥ b) | 2.85 | 0.0 | 39 0 61 | F 38%, Ag 38%, Pb 22% |
| 54.2 | 184.3 | A (∥ b) | 4.94 | 0.1 | 0 100 0 | F 60%, Pb 22% |
| 59.5 | 168.0 | B (⊥ b) | 0.991 | 0.0 | 89 0 11 | F 37%, Ag 36%, Pb 24% |
| 64.0 | 156.2 | A (∥ b) | 18.7 | 0.2 | 0 100 0 | Ag 42%, Pb 39%, F 19% |
| 68.4 | 146.2 | A (∥ b) | 11.0 | 0.1 | 0 100 0 | Pb 50%, F 41% |
| 68.7 | 145.5 | B (⊥ b) | 5.23 | 0.1 | 33 0 67 | F 82%; turns BF₄ groups |
| 74.5 | 134.2 | B (⊥ b) | 8.76 | 0.1 | 29 0 71 | F 89%; turns BF₄ groups |
| 75.5 | 132.5 | A (∥ b) | 4.00 | 0.0 | 0 100 0 | F 56%, Pb 32% |
| 82.6 | 121.1 | B (⊥ b) | 21.4 | 0.3 | 98 0 2 | F 78% |
| 83.5 | 119.8 | B (⊥ b) | 15.4 | 0.2 | 15 0 85 | F 82%; shifts BF₄ groups |
| 84.4 | 118.5 | A (∥ b) | 24.8 | 0.3 | 0 100 0 | F 76%, Ag 16% |
| 91.9 | 108.9 | A (∥ b) | 1.38 | 0.0 | 0 100 0 | F 81% |
| 93.4 | 107.1 | B (⊥ b) | 23.9 | 0.3 | 62 0 38 | F 88%; turns BF₄ groups |
| 95.0 | 105.3 | A (∥ b) | 19.1 | 0.2 | 0 100 0 | F 79% |
| 96.6 | 103.5 | B (⊥ b) | 50.2 | 0.6 | 52 0 48 | F 73%, Pb 19% |
| 99.8 | 100.2 | A (∥ b) | 0.508 | 0.0 | 0 100 0 | F 89% |
| 101.8 | 98.2 | A (∥ b) | 1.06 | 0.0 | 0 100 0 | F 89%; turns BF₄ groups |
| 103.3 | 96.8 | B (⊥ b) | 38.7 | 0.5 | 3 0 97 | F 65%, Pb 24% |
| 104.3 | 95.9 | A (∥ b) | 4.41 | 0.1 | 0 100 0 | F 86% |
| 110.4 | 90.5 | B (⊥ b) | 11.0 | 0.1 | 66 0 34 | F 82% |
| 111.6 | 89.6 | A (∥ b) | 8.90 | 0.1 | 0 100 0 | F 91% |
| 112.2 | 89.1 | B (⊥ b) | 24.2 | 0.3 | 98 0 2 | F 79% |
| 113.6 | 88.0 | A (∥ b) | 1.60 | 0.0 | 0 100 0 | F 93% |
| 116.9 | 85.6 | B (⊥ b) | 27.4 | 0.3 | 97 0 3 | F 85% |
| 119.1 | 84.0 | A (∥ b) | 29.5 | 0.4 | 0 100 0 | F 86% |
| 119.2 | 83.9 | B (⊥ b) | 15.4 | 0.2 | 89 0 11 | F 82%; shifts BF₄ groups |
| 130.5 | 76.6 | B (⊥ b) | 19.9 | 0.2 | 18 0 82 | F 81%; shifts BF₄ groups |
| 134.7 | 74.2 | B (⊥ b) | 38.8 | 0.5 | 1 0 99 | F 86% |
| 136.5 | 73.2 | A (∥ b) | 0.969 | 0.0 | 0 100 0 | F 82%; shifts BF₄ groups |
| 142.0 | 70.4 | A (∥ b) | 20.3 | 0.2 | 0 100 0 | F 76% |
| 148.1 | 67.5 | A (∥ b) | 2.19 | 0.0 | 0 100 0 | F 82% |
| 148.3 | 67.4 | B (⊥ b) | 6.49 | 0.1 | 66 0 34 | F 85% |
| 153.8 | 65.0 | B (⊥ b) | 11.2 | 0.1 | 87 0 13 | F 85% |
| 156.0 | 64.1 | A (∥ b) | 5.77 | 0.1 | 0 100 0 | F 82% |
| 161.8 | 61.8 | B (⊥ b) | 17.6 | 0.2 | 8 0 92 | F 84% |
| 166.2 | 60.2 | A (∥ b) | 1.86 | 0.0 | 0 100 0 | F 87%; shifts BF₄ groups |
| 169.8 | 58.9 | B (⊥ b) | 17.4 | 0.2 | 82 0 18 | F 82% |
| 172.3 | 58.0 | A (∥ b) | 41.4 | 0.5 | 0 100 0 | F 85%; turns BF₄ groups |
| 175.9 | 56.8 | A (∥ b) | 14.3 | 0.2 | 0 100 0 | F 90%; turns BF₄ groups |
| 197.4 | 50.7 | B (⊥ b) | 1.01 | 0.0 | 64 0 36 | F 74%, Ag 21% |
| 340.3 | 29.4 | A (∥ b) | 0.0016 | 0.0 | 0 100 0 | F 100%; bends BF₄ groups |
| 342.8 | 29.2 | B (⊥ b) | 4.44 | 0.1 | 32 0 68 | F 100%; bends BF₄ groups |
| 345.0 | 29.0 | A (∥ b) | 0.0048 | 0.0 | 0 100 0 | F 100%; bends BF₄ groups |
| 346.3 | 28.9 | B (⊥ b) | 4.14 | 0.1 | 86 0 14 | F 100%; bends BF₄ groups |
| 347.8 | 28.8 | A (∥ b) | 0.896 | 0.0 | 0 100 0 | F 100%; bends BF₄ groups |
| 350.3 | 28.5 | B (⊥ b) | 1.10 | 0.0 | 55 0 45 | F 100%; bends BF₄ groups |
| 355.9 | 28.1 | A (∥ b) | 0.359 | 0.0 | 0 100 0 | F 100%; bends BF₄ groups |
| 360.8 | 27.7 | B (⊥ b) | 1.73 | 0.0 | 33 0 67 | F 100%; bends BF₄ groups |
| 363.5 | 27.5 | A (∥ b) | 0.337 | 0.0 | 0 100 0 | F 100%; bends BF₄ groups |
| 363.8 | 27.5 | B (⊥ b) | 3.20 | 0.0 | 98 0 2 | F 99%; bends BF₄ groups |
| 367.6 | 27.2 | A (∥ b) | 0.243 | 0.0 | 0 100 0 | F 100%; bends BF₄ groups |
| 373.5 | 26.8 | B (⊥ b) | 4.40 | 0.1 | 16 0 84 | F 100%; bends BF₄ groups |
| 507.4 | 19.7 | A (∥ b) | 0.640 | 0.0 | 0 100 0 | F 93%; bends BF₄ groups |
| 508.4 | 19.7 | A (∥ b) | 4.41 | 0.1 | 0 100 0 | F 92%; bends BF₄ groups |
| 510.1 | 19.6 | B (⊥ b) | 17.6 | 0.2 | 12 0 88 | F 92%; bends BF₄ groups |
| 511.7 | 19.5 | A (∥ b) | 0.164 | 0.0 | 0 100 0 | F 92%; bends BF₄ groups |
| 511.8 | 19.5 | B (⊥ b) | 13.0 | 0.2 | 74 0 26 | F 92%; bends BF₄ groups |
| 512.3 | 19.5 | A (∥ b) | 0.244 | 0.0 | 0 100 0 | F 92%; bends BF₄ groups |
| 513.8 | 19.5 | B (⊥ b) | 7.08 | 0.1 | 98 0 2 | F 93%; bends BF₄ groups |
| 516.5 | 19.4 | B (⊥ b) | 0.934 | 0.0 | 28 0 72 | F 92%; bends BF₄ groups |
| 518.1 | 19.3 | A (∥ b) | 0.0441 | 0.0 | 0 100 0 | F 92%; bends BF₄ groups |
| 518.4 | 19.3 | B (⊥ b) | 2.29 | 0.0 | 100 0 0 | F 92%; bends BF₄ groups |
| 518.6 | 19.3 | A (∥ b) | 0.406 | 0.0 | 0 100 0 | F 93%; bends BF₄ groups |
| 522.6 | 19.1 | B (⊥ b) | 1.55 | 0.0 | 86 0 14 | F 92%; bends BF₄ groups |
| 523.8 | 19.1 | A (∥ b) | 0.0009 | 0.0 | 0 100 0 | F 92%; bends BF₄ groups |
| 523.8 | 19.1 | B (⊥ b) | 5.33 | 0.1 | 7 0 93 | F 93%; bends BF₄ groups |
| 526.6 | 19.0 | A (∥ b) | 0.648 | 0.0 | 0 100 0 | F 93%; bends BF₄ groups |
| 528.4 | 18.9 | B (⊥ b) | 9.26 | 0.1 | 87 0 13 | F 93%; bends BF₄ groups |
| 529.2 | 18.9 | A (∥ b) | 0.0237 | 0.0 | 0 100 0 | F 93%; bends BF₄ groups |
| 531.8 | 18.8 | B (⊥ b) | 1.25 | 0.0 | 37 0 63 | F 91%; bends BF₄ groups |
| 773.0 | 12.9 | A (∥ b) | 0.0017 | 0.0 | 0 100 0 | F 99%; stretches B–F symmetrically |
| 773.7 | 12.9 | B (⊥ b) | 4.96 | 0.1 | 97 0 3 | F 99%; stretches B–F symmetrically |
| 774.5 | 12.9 | A (∥ b) | 0.736 | 0.0 | 0 100 0 | F 99%; stretches B–F symmetrically |
| 775.0 | 12.9 | B (⊥ b) | 4.52 | 0.1 | 4 0 96 | F 99%; stretches B–F symmetrically |
| 778.1 | 12.9 | B (⊥ b) | 4.43 | 0.1 | 19 0 81 | F 99%; stretches B–F symmetrically |
| 781.9 | 12.8 | A (∥ b) | 0.0061 | 0.0 | 0 100 0 | F 100%; stretches B–F symmetrically |
| 975.6 | 10.3 | A (∥ b) | 9.91 | 0.1 | 0 100 0 | B 81%, F 19%; stretches B–F out of phase |
| 976.3 | 10.2 | B (⊥ b) | 1627 | 19.8 | 16 0 84 | B 81%, F 19%; stretches B–F out of phase |
| 978.6 | 10.2 | A (∥ b) | 208 | 2.5 | 0 100 0 | B 81%, F 19%; stretches B–F out of phase |
| 981.1 | 10.2 | B (⊥ b) | 1526 | 18.6 | 88 0 12 | B 81%, F 19%; stretches B–F out of phase |
| 995.3 | 10.0 | B (⊥ b) | 5.15 | 0.1 | 22 0 78 | B 81%, F 19%; stretches B–F out of phase |
| 1019.2 | 9.8 | A (∥ b) | 23.3 | 0.3 | 0 100 0 | B 80%, F 20%; stretches B–F out of phase |
| 1036.4 | 9.6 | B (⊥ b) | 522 | 6.3 | 24 0 76 | B 80%, F 20%; stretches B–F out of phase |
| 1041.3 | 9.6 | A (∥ b) | 1741 | 21.2 | 0 100 0 | B 81%, F 19%; stretches B–F out of phase |
| 1043.2 | 9.6 | B (⊥ b) | 525 | 6.4 | 93 0 7 | B 80%, F 20%; stretches B–F out of phase |
| 1051.6 | 9.5 | A (∥ b) | 36.6 | 0.4 | 0 100 0 | B 80%, F 20%; stretches B–F out of phase |
| 1057.2 | 9.5 | B (⊥ b) | 255 | 3.1 | 18 0 82 | B 81%, F 19%; stretches B–F out of phase |
| 1060.4 | 9.4 | B (⊥ b) | 405 | 4.9 | 33 0 67 | B 80%, F 20%; stretches B–F out of phase |
| 1064.1 | 9.4 | A (∥ b) | 326 | 4.0 | 0 100 0 | B 80%, F 20%; stretches B–F out of phase |
| 1077.7 | 9.3 | A (∥ b) | 29.8 | 0.4 | 0 100 0 | B 81%, F 19%; stretches B–F out of phase |
| 1082.0 | 9.2 | A (∥ b) | 175 | 2.1 | 0 100 0 | B 81%, F 19%; stretches B–F out of phase |
| 1084.2 | 9.2 | B (⊥ b) | 125 | 1.5 | 62 0 38 | B 81%, F 19%; stretches B–F out of phase |
| 1100.2 | 9.1 | A (∥ b) | 4.13 | 0.1 | 0 100 0 | B 80%, F 20%; stretches B–F out of phase |
| 1127.5 | 8.9 | B (⊥ b) | 0.483 | 0.0 | 30 0 70 | B 78%, F 22%; stretches B–F out of phase |

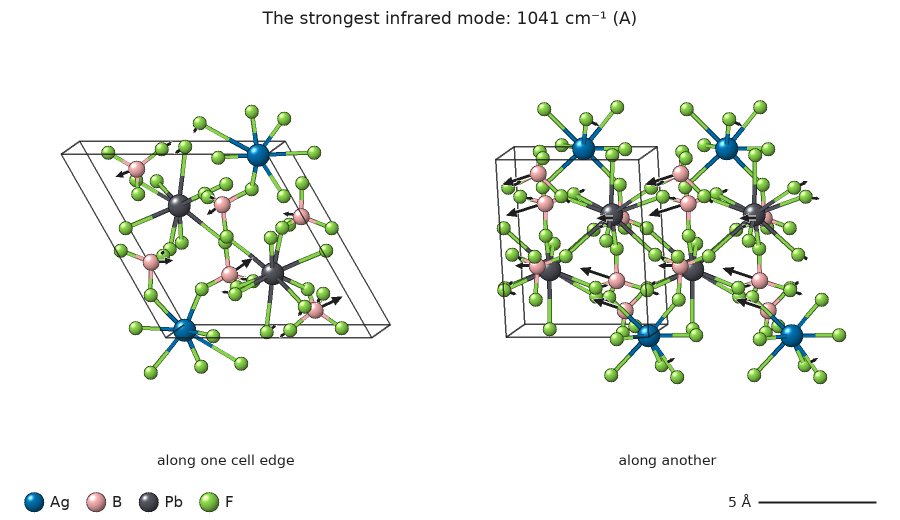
The strongest infrared mode of polymorph S1 of AgB3PbF12, at 1041 cm⁻¹ (A). Its kinetic energy and motion: B 81%, F 19%; stretches B–F out of phase. The arrows give the atoms' displacements, much enlarged and seen along two edges of the cell. Those under 15% of the largest are left out.

## The spectrum

A line's oscillator tensor is S(αβ) = 4π(e²/4πε₀) p(α) p(β)/V, with e²/4πε₀ = 14.400 eV Å and V = 427.95 Å³, times 521.47² to put it in cm⁻². With ε∞, from the permittivity's run, in the last row:

| cm⁻¹ | S xx | yy | zz | yz | xz | xy |
| --- | --- | --- | --- | --- | --- | --- |
| 16.1 | 0 | 0 | 0 | 0 | 0 | 0 |
| 33.0 | 10 | 0 | 103 | 0 | 32 | 0 |
| 43.1 | 0 | 30 | 0 | 0 | 0 | 0 |
| 45.3 | 218 | 0 | 345 | 0 | -274 | 0 |
| 50.4 | 0 | 201 | 0 | 0 | 0 | 0 |
| 52.9 | 264 | 0 | 409 | 0 | 329 | 0 |
| 54.2 | 0 | 1166 | 0 | 0 | 0 | 0 |
| 59.5 | 209 | 0 | 25 | 0 | -72 | 0 |
| 64.0 | 0 | 4415 | 0 | 0 | 0 | 0 |
| 68.4 | 0 | 2585 | 0 | 0 | 0 | 0 |
| 68.7 | 412 | 0 | 822 | 0 | 582 | 0 |
| 74.5 | 597 | 0 | 1468 | 0 | -937 | 0 |
| 75.5 | 0 | 943 | 0 | 0 | 0 | 0 |
| 82.6 | 4955 | 0 | 87 | 0 | -658 | 0 |
| 83.5 | 556 | 0 | 3073 | 0 | -1307 | 0 |
| 84.4 | 0 | 5860 | 0 | 0 | 0 | 0 |
| 91.9 | 0 | 325 | 0 | 0 | 0 | 0 |
| 93.4 | 3479 | 0 | 2167 | 0 | -2746 | 0 |
| 95.0 | 0 | 4517 | 0 | 0 | 0 | 0 |
| 96.6 | 6177 | 0 | 5658 | 0 | 5912 | 0 |
| 99.8 | 0 | 120 | 0 | 0 | 0 | 0 |
| 101.8 | 0 | 251 | 0 | 0 | 0 | 0 |
| 103.3 | 242 | 0 | 8897 | 0 | 1466 | 0 |
| 104.3 | 0 | 1041 | 0 | 0 | 0 | 0 |
| 110.4 | 1702 | 0 | 895 | 0 | -1234 | 0 |
| 111.6 | 0 | 2098 | 0 | 0 | 0 | 0 |
| 112.2 | 5620 | 0 | 96 | 0 | -736 | 0 |
| 113.6 | 0 | 377 | 0 | 0 | 0 | 0 |
| 116.9 | 6245 | 0 | 209 | 0 | 1143 | 0 |
| 119.1 | 0 | 6959 | 0 | 0 | 0 | 0 |
| 119.2 | 3229 | 0 | 402 | 0 | -1139 | 0 |
| 130.5 | 843 | 0 | 3846 | 0 | -1801 | 0 |
| 134.7 | 100 | 0 | 9042 | 0 | 951 | 0 |
| 136.5 | 0 | 229 | 0 | 0 | 0 | 0 |
| 142.0 | 0 | 4799 | 0 | 0 | 0 | 0 |
| 148.1 | 0 | 517 | 0 | 0 | 0 | 0 |
| 148.3 | 1008 | 0 | 522 | 0 | 725 | 0 |
| 153.8 | 2303 | 0 | 332 | 0 | 874 | 0 |
| 156.0 | 0 | 1361 | 0 | 0 | 0 | 0 |
| 161.8 | 321 | 0 | 3835 | 0 | 1109 | 0 |
| 166.2 | 0 | 439 | 0 | 0 | 0 | 0 |
| 169.8 | 3377 | 0 | 731 | 0 | -1572 | 0 |
| 172.3 | 0 | 9776 | 0 | 0 | 0 | 0 |
| 175.9 | 0 | 3367 | 0 | 0 | 0 | 0 |
| 197.4 | 152 | 0 | 87 | 0 | -115 | 0 |
| 340.3 | 0 | 0 | 0 | 0 | 0 | 0 |
| 342.8 | 339 | 0 | 709 | 0 | -490 | 0 |
| 345.0 | 0 | 1 | 0 | 0 | 0 | 0 |
| 346.3 | 841 | 0 | 135 | 0 | 337 | 0 |
| 347.8 | 0 | 211 | 0 | 0 | 0 | 0 |
| 350.3 | 143 | 0 | 117 | 0 | -129 | 0 |
| 355.9 | 0 | 85 | 0 | 0 | 0 | 0 |
| 360.8 | 135 | 0 | 273 | 0 | 192 | 0 |
| 363.5 | 0 | 79 | 0 | 0 | 0 | 0 |
| 363.8 | 741 | 0 | 15 | 0 | -106 | 0 |
| 367.6 | 0 | 57 | 0 | 0 | 0 | 0 |
| 373.5 | 164 | 0 | 874 | 0 | 379 | 0 |
| 507.4 | 0 | 151 | 0 | 0 | 0 | 0 |
| 508.4 | 0 | 1040 | 0 | 0 | 0 | 0 |
| 510.1 | 501 | 0 | 3645 | 0 | -1352 | 0 |
| 511.7 | 0 | 39 | 0 | 0 | 0 | 0 |
| 511.8 | 2266 | 0 | 799 | 0 | 1346 | 0 |
| 512.3 | 0 | 58 | 0 | 0 | 0 | 0 |
| 513.8 | 1630 | 0 | 41 | 0 | -260 | 0 |
| 516.5 | 61 | 0 | 160 | 0 | -98 | 0 |
| 518.1 | 0 | 10 | 0 | 0 | 0 | 0 |
| 518.4 | 539 | 0 | 1 | 0 | -20 | 0 |
| 518.6 | 0 | 96 | 0 | 0 | 0 | 0 |
| 522.6 | 312 | 0 | 53 | 0 | -128 | 0 |
| 523.8 | 0 | 0 | 0 | 0 | 0 | 0 |
| 523.8 | 90 | 0 | 1167 | 0 | -324 | 0 |
| 526.6 | 0 | 153 | 0 | 0 | 0 | 0 |
| 528.4 | 1908 | 0 | 276 | 0 | 726 | 0 |
| 529.2 | 0 | 6 | 0 | 0 | 0 | 0 |
| 531.8 | 111 | 0 | 185 | 0 | -143 | 0 |
| 773.0 | 0 | 0 | 0 | 0 | 0 | 0 |
| 773.7 | 1131 | 0 | 40 | 0 | -213 | 0 |
| 774.5 | 0 | 174 | 0 | 0 | 0 | 0 |
| 775.0 | 45 | 0 | 1022 | 0 | -214 | 0 |
| 778.1 | 196 | 0 | 848 | 0 | 408 | 0 |
| 781.9 | 0 | 1 | 0 | 0 | 0 | 0 |
| 975.6 | 0 | 2338 | 0 | 0 | 0 | 0 |
| 976.3 | 61127 | 0 | 322597 | 0 | -140426 | 0 |
| 978.6 | 0 | 49030 | 0 | 0 | 0 | 0 |
| 981.1 | 317616 | 0 | 42284 | 0 | 115889 | 0 |
| 995.3 | 266 | 0 | 949 | 0 | 503 | 0 |
| 1019.2 | 0 | 5494 | 0 | 0 | 0 | 0 |
| 1036.4 | 29872 | 0 | 93166 | 0 | 52755 | 0 |
| 1041.3 | 0 | 410781 | 0 | 0 | 0 | 0 |
| 1043.2 | 114677 | 0 | 9117 | 0 | -32334 | 0 |
| 1051.6 | 0 | 8642 | 0 | 0 | 0 | 0 |
| 1057.2 | 10681 | 0 | 49531 | 0 | -23001 | 0 |
| 1060.4 | 31155 | 0 | 64469 | 0 | 44817 | 0 |
| 1064.1 | 0 | 76852 | 0 | 0 | 0 | 0 |
| 1077.7 | 0 | 7022 | 0 | 0 | 0 | 0 |
| 1082.0 | 0 | 41231 | 0 | 0 | 0 | 0 |
| 1084.2 | 18181 | 0 | 11265 | 0 | -14311 | 0 |
| 1100.2 | 0 | 975 | 0 | 0 | 0 | 0 |
| 1127.5 | 34 | 0 | 80 | 0 | 52 | 0 |
| ε∞ | 2.182 | 2.226 | 2.179 | 0.000 | 0.002 | 0.000 |

Each line is a damped oscillator, which adds S/(ω₀² − ω² − iγω) to ε∞. A harmonic calculation gives no γ, so for drawing and tabulating the curves it is set to 3 cm⁻¹ plus 2% of ω₀, which is a setting and not a result. The peaks' heights rest on that, and their areas don't. With the complex index N = √ε, the reflectivity at normal incidence is |(N − 1)/(N + 1)|² and the absorption coefficient is 4πω Im N, with ω in cm⁻¹. Where a line is strong enough for its longitudinal frequency to lie well above it compared with the damping, the real part of the permittivity along its polarisation is negative over much of the range between the two, so light of that polarisation is strongly reflected there (a reststrahlen band), with a peak reflectivity that depends on the assumed damping. The permittivity has off-diagonal entries, which mix the polarisations, so these curves from its diagonal are approximate.

| cm⁻¹ | ε xx (real, imaginary) | ε yy (real, imaginary) | ε zz (real, imaginary) | Reflectivity along x, y, z (%) | Mean absorption (cm⁻¹) |
| --- | --- | --- | --- | --- | --- |
| 15 | 6.88, 0.04 | 8.25, 0.07 | 7.02, 0.05 | 20.1 23.4 20.4 | 1.78 |
| 30 | 7.33, 0.13 | 9.00, 0.18 | 7.77, 0.35 | 21.2 25.0 22.3 | 14.6 |
| 45 | 8.19, 1.45 | 11.28, 0.84 | 8.24, 2.20 | 23.7 29.4 24.4 | 143 |
| 60 | 8.45, 1.33 | 15.35, 5.08 | 8.42, 0.77 | 24.2 36.8 23.9 | 252 |
| 75 | 11.48, 3.53 | 5.24, 5.30 | 8.59, 5.50 | 31.0 25.3 29.3 | 774 |
| 90 | 10.51, 5.99 | 3.01, 5.11 | 11.17, 4.88 | 32.2 24.2 31.7 | 1061 |
| 105 | 4.58, 4.20 | 1.92, 3.91 | -6.97, 13.35 | 21.6 20.4 59.9 | 2342 |
| 120 | -8.58, 10.38 | -2.64, 10.55 | 1.73, 2.25 | 64.5 49.1 11.9 | 3350 |
| 135 | -1.72, 1.21 | 2.56, 1.70 | -2.87, 13.40 | 55.9 9.7 51.9 | 2697 |
| 150 | 1.02, 2.18 | 0.64, 1.80 | -0.71, 1.46 | 13.1 12.6 31.9 | 1702 |
| 165 | 1.19, 1.45 | 4.18, 2.40 | -1.62, 2.30 | 7.4 15.7 42.3 | 1824 |
| 180 | -0.04, 0.41 | -3.69, 2.57 | 0.04, 0.29 | 24.1 62.4 22.8 | 2148 |
| 195 | 1.00, 0.20 | -0.32, 0.33 | 0.93, 0.16 | 0.2 46.8 0.2 | 655 |
| 210 | 1.38, 0.08 | 0.68, 0.14 | 1.34, 0.07 | 0.7 1.1 0.6 | 130 |
| 225 | 1.68, 0.05 | 1.19, 0.08 | 1.65, 0.05 | 1.7 0.2 1.5 | 70.4 |
| 240 | 1.89, 0.04 | 1.51, 0.05 | 1.86, 0.04 | 2.5 1.1 2.4 | 49.1 |
| 255 | 2.05, 0.03 | 1.74, 0.04 | 2.02, 0.03 | 3.2 1.9 3.0 | 38.5 |
| 270 | 2.18, 0.03 | 1.91, 0.03 | 2.15, 0.03 | 3.7 2.6 3.6 | 32.5 |
| 285 | 2.28, 0.02 | 2.04, 0.03 | 2.26, 0.02 | 4.1 3.1 4.0 | 29.4 |
| 300 | 2.38, 0.02 | 2.15, 0.02 | 2.36, 0.02 | 4.6 3.6 4.5 | 28.8 |
| 315 | 2.47, 0.03 | 2.24, 0.02 | 2.45, 0.03 | 5.0 3.9 4.9 | 32.7 |
| 330 | 2.60, 0.06 | 2.32, 0.02 | 2.56, 0.05 | 5.5 4.3 5.3 | 57.9 |
| 345 | 2.61, 0.37 | 2.40, 0.07 | 2.50, 0.26 | 5.8 4.7 5.2 | 312 |
| 360 | 2.54, 0.23 | 2.40, 0.06 | 2.55, 0.15 | 5.3 4.6 5.3 | 204 |
| 375 | 2.43, 0.10 | 2.43, 0.03 | 2.45, 0.24 | 4.8 4.8 5.0 | 183 |
| 390 | 2.54, 0.03 | 2.49, 0.02 | 2.52, 0.04 | 5.2 5.0 5.2 | 45.6 |
| 405 | 2.61, 0.02 | 2.54, 0.01 | 2.60, 0.02 | 5.5 5.2 5.5 | 32.4 |
| 420 | 2.67, 0.02 | 2.58, 0.01 | 2.66, 0.02 | 5.8 5.4 5.8 | 30.4 |
| 435 | 2.72, 0.02 | 2.62, 0.01 | 2.71, 0.02 | 6.0 5.6 6.0 | 32.0 |
| 450 | 2.77, 0.02 | 2.65, 0.02 | 2.77, 0.02 | 6.2 5.7 6.2 | 36.6 |
| 465 | 2.84, 0.03 | 2.69, 0.02 | 2.83, 0.03 | 6.5 5.9 6.5 | 46.8 |
| 480 | 2.92, 0.05 | 2.74, 0.02 | 2.91, 0.05 | 6.9 6.1 6.8 | 73.2 |
| 495 | 3.07, 0.12 | 2.80, 0.05 | 3.07, 0.13 | 7.5 6.4 7.5 | 181 |
| 510 | 3.13, 0.66 | 2.72, 0.20 | 2.93, 0.72 | 8.3 6.1 7.6 | 979 |
| 525 | 2.61, 0.47 | 2.70, 0.07 | 2.56, 0.35 | 5.9 5.9 5.5 | 606 |
| 540 | 2.53, 0.14 | 2.75, 0.03 | 2.62, 0.10 | 5.2 6.1 5.6 | 185 |
| 555 | 2.68, 0.06 | 2.79, 0.02 | 2.73, 0.04 | 5.9 6.3 6.1 | 85.0 |
| 570 | 2.77, 0.04 | 2.83, 0.02 | 2.81, 0.03 | 6.2 6.5 6.4 | 63.2 |
| 585 | 2.83, 0.03 | 2.86, 0.02 | 2.86, 0.03 | 6.5 6.6 6.6 | 56.6 |
| 600 | 2.88, 0.03 | 2.89, 0.02 | 2.91, 0.03 | 6.7 6.7 6.8 | 55.4 |
| 615 | 2.93, 0.03 | 2.92, 0.02 | 2.95, 0.03 | 6.9 6.9 7.0 | 56.8 |
| 630 | 2.97, 0.03 | 2.96, 0.02 | 3.00, 0.03 | 7.1 7.0 7.2 | 59.8 |
| 645 | 3.02, 0.03 | 2.99, 0.02 | 3.04, 0.03 | 7.3 7.1 7.4 | 64.1 |
| 660 | 3.07, 0.03 | 3.02, 0.02 | 3.09, 0.03 | 7.5 7.3 7.6 | 69.6 |
| 675 | 3.12, 0.03 | 3.06, 0.03 | 3.14, 0.03 | 7.7 7.4 7.8 | 76.4 |
| 690 | 3.17, 0.04 | 3.10, 0.03 | 3.19, 0.04 | 7.9 7.6 8.0 | 84.6 |
| 705 | 3.22, 0.04 | 3.14, 0.03 | 3.25, 0.04 | 8.1 7.8 8.2 | 94.6 |
| 720 | 3.29, 0.05 | 3.19, 0.03 | 3.31, 0.05 | 8.4 7.9 8.5 | 107 |
| 735 | 3.36, 0.05 | 3.24, 0.04 | 3.39, 0.06 | 8.6 8.1 8.8 | 124 |
| 750 | 3.44, 0.07 | 3.29, 0.04 | 3.47, 0.07 | 9.0 8.4 9.1 | 153 |
| 765 | 3.53, 0.11 | 3.35, 0.05 | 3.57, 0.12 | 9.3 8.6 9.5 | 239 |
| 780 | 3.53, 0.14 | 3.40, 0.06 | 3.56, 0.19 | 9.3 8.8 9.5 | 335 |
| 795 | 3.64, 0.10 | 3.47, 0.06 | 3.65, 0.11 | 9.8 9.1 9.8 | 235 |
| 810 | 3.77, 0.10 | 3.56, 0.07 | 3.79, 0.11 | 10.3 9.4 10.3 | 243 |
| 825 | 3.91, 0.12 | 3.65, 0.08 | 3.94, 0.12 | 10.8 9.8 10.9 | 277 |
| 840 | 4.08, 0.14 | 3.75, 0.09 | 4.12, 0.14 | 11.4 10.2 11.6 | 327 |
| 855 | 4.28, 0.17 | 3.88, 0.10 | 4.33, 0.18 | 12.2 10.7 12.3 | 395 |
| 870 | 4.53, 0.22 | 4.02, 0.13 | 4.59, 0.22 | 13.1 11.2 13.2 | 489 |
| 885 | 4.85, 0.28 | 4.20, 0.15 | 4.92, 0.30 | 14.2 11.9 14.4 | 623 |
| 900 | 5.28, 0.39 | 4.41, 0.19 | 5.37, 0.41 | 15.6 12.6 15.8 | 823 |
| 915 | 5.87, 0.57 | 4.69, 0.25 | 5.99, 0.61 | 17.4 13.6 17.8 | 1146 |
| 930 | 6.75, 0.91 | 5.06, 0.35 | 6.95, 1.00 | 20.0 14.8 20.6 | 1726 |
| 945 | 8.18, 1.72 | 5.57, 0.54 | 8.53, 1.98 | 23.9 16.5 24.8 | 2971 |
| 960 | 10.64, 4.28 | 6.34, 1.06 | 11.15, 5.36 | 30.4 19.0 32.2 | 6573 |
| 975 | 9.81, 14.15 | 6.55, 2.75 | 6.12, 16.23 | 42.5 21.6 45.6 | 19686 |
| 990 | -4.43, 10.24 | 5.67, 2.14 | -4.04, 7.48 | 53.6 18.6 52.1 | 23785 |
| 1005 | -2.04, 3.63 | 7.47, 2.26 | -1.09, 3.05 | 42.9 22.9 34.4 | 15329 |
| 1020 | 0.80, 2.83 | 10.01, 4.69 | 1.49, 2.86 | 18.1 30.0 15.8 | 11489 |
| 1035 | 1.97, 5.40 | 10.22, 13.88 | 1.64, 5.53 | 26.4 42.2 27.5 | 20311 |
| 1050 | -2.02, 5.52 | -3.89, 12.65 | -0.04, 5.22 | 42.4 53.4 31.8 | 28740 |
| 1065 | -2.63, 3.09 | -4.19, 7.14 | -2.85, 4.58 | 49.9 52.9 47.8 | 28352 |
| 1080 | -1.81, 1.77 | -3.98, 4.38 | -2.38, 1.98 | 49.2 55.7 54.8 | 24230 |
| 1095 | -1.48, 1.00 | -3.42, 2.07 | -1.67, 1.01 | 56.1 64.6 59.5 | 20849 |
| 1110 | -0.83, 0.52 | -2.17, 1.01 | -0.94, 0.54 | 56.8 67.0 59.1 | 16125 |
| 1125 | -0.35, 0.33 | -1.31, 0.61 | -0.44, 0.35 | 48.5 65.0 51.7 | 11901 |
| 1140 | -0.01, 0.24 | -0.72, 0.41 | -0.08, 0.25 | 29.5 59.3 35.3 | 7867 |
| 1155 | 0.25, 0.18 | -0.30, 0.30 | 0.19, 0.19 | 10.8 48.2 14.0 | 4692 |
| 1170 | 0.45, 0.14 | 0.02, 0.23 | 0.40, 0.15 | 4.0 27.1 5.2 | 2666 |
| 1185 | 0.61, 0.12 | 0.27, 0.18 | 0.57, 0.12 | 1.6 9.8 2.1 | 1582 |
| 1200 | 0.75, 0.10 | 0.47, 0.14 | 0.71, 0.10 | 0.6 3.7 0.8 | 1108 |
| 1215 | 0.86, 0.08 | 0.63, 0.12 | 0.83, 0.09 | 0.2 1.4 0.3 | 845 |
| 1230 | 0.96, 0.07 | 0.77, 0.10 | 0.93, 0.07 | 0.0 0.5 0.1 | 676 |
| 1245 | 1.05, 0.06 | 0.88, 0.09 | 1.02, 0.06 | 0.0 0.1 0.0 | 558 |
| 1260 | 1.12, 0.05 | 0.98, 0.07 | 1.10, 0.06 | 0.1 0.0 0.1 | 472 |
| 1275 | 1.19, 0.05 | 1.07, 0.06 | 1.16, 0.05 | 0.2 0.1 0.2 | 405 |
| 1290 | 1.25, 0.04 | 1.15, 0.06 | 1.23, 0.04 | 0.3 0.1 0.3 | 353 |
| 1305 | 1.30, 0.04 | 1.21, 0.05 | 1.28, 0.04 | 0.4 0.2 0.4 | 311 |
| 1320 | 1.35, 0.03 | 1.27, 0.04 | 1.33, 0.04 | 0.6 0.4 0.5 | 277 |
| 1335 | 1.39, 0.03 | 1.33, 0.04 | 1.37, 0.03 | 0.7 0.5 0.6 | 249 |
| 1350 | 1.43, 0.03 | 1.38, 0.04 | 1.41, 0.03 | 0.8 0.6 0.7 | 225 |

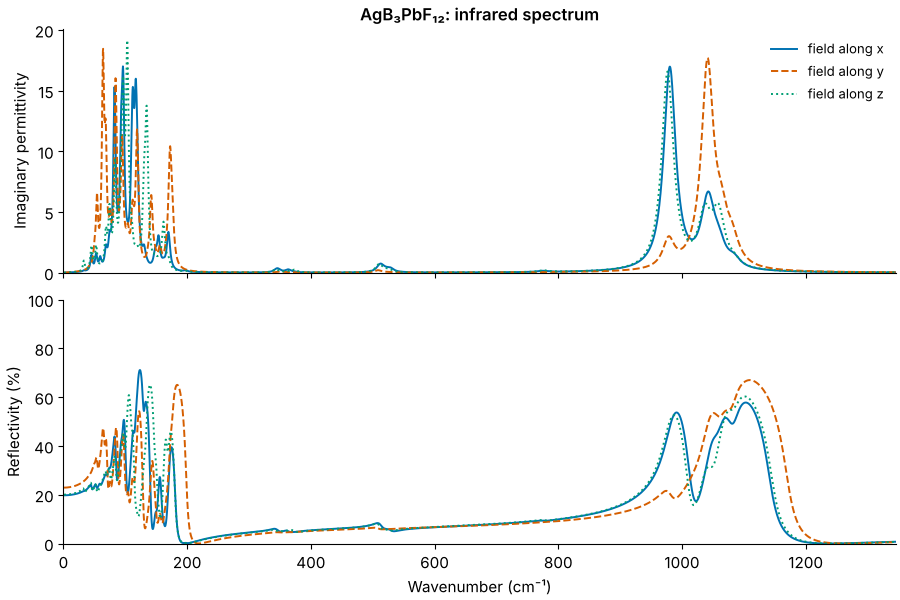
The imaginary permittivity (top) and the reflectivity at normal incidence (bottom) of polymorph S1 of AgB3PbF12, for light polarised along each Cartesian axis. Each line has an assumed width of 3 cm⁻¹ plus 2% of its frequency.

Without damping, the widest bands of negative permittivity are 1084–1142 cm⁻¹ along x; 1082–1170 cm⁻¹ along y; 1084–1145 cm⁻¹ along z.

## Error bars

The whole strength is 8222 ± 603 km/mol per formula unit. Worked out again, it changes by 602.9 with the Born charges raised by the program's estimate of their error. With the field's response in HSE06 instead it is 8072 km/mol per formula unit, which the error bar leaves out.

The error bars are numerical, and rounded up. They leave out the functional's own error, which is usually the larger, and all effects of temperature.

## Limits

Widths are assumed. Overtones, combinations, free carriers and the shifts that a powder's grains cause are left out.
